# Phonon polaritons: AlCrGaAgBr8O, polymorph F1

The nominal charges in AlCrGaAgBr8O are Al +3, Cr +3, Ga +3, Ag +1, Br -1 and O -2.

## Ordering F1-7 (P-1)

It stands for 50% of the polymorph at 300 K. Its modes are its own, so what follows isn't averaged with other orderings.

The modes are from r²SCAN+rVV10 with a Hubbard U of 3.67 eV on Cr, and the response to a field from HSE06, in our DFT code. The log of the vibrations tells of the spins and the U.

Light and a polar vibration of the same frequency mix into a phonon polariton. Its wave vector is k = 2πν√ε(ν), where ε(ν) is ε∞ plus each mode's S/(ν₀² − ν²). The strengths S follow from the Born charges and the modes, and are printed in the log of the infrared spectrum.

With ε∞ of 3.339, 3.240 and 3.185 along x, y and z, and without damping, these give the following. A dash marks a negative permittivity, at which no wave travels. Only the diagonal is used, which is approximate in a crystal of this low symmetry.

| cm⁻¹ | ε xx | ε yy | ε zz | k/2π along x, y, z's fields (cm⁻¹) |
| --- | --- | --- | --- | --- |
| 15.4 | 4.67 | 5.25 | 4.57 | 33 35 33 |
| 30.4 | 4.52 | 27.31 | 4.83 | 65 159 67 |
| 45.4 | 5.19 | 4.46 | 4.74 | 103 96 99 |
| 60.4 | 3.95 | 3.97 | 4.31 | 120 120 125 |
| 75.4 | 5.00 | 5.17 | 4.11 | 169 171 153 |
| 90.4 | 4.28 | 1.15 | 4.38 | 187 97 189 |
| 105.4 | 4.92 | 1.87 | 6.42 | 234 144 267 |
| 120.4 | 4.09 | 4.09 | 3.53 | 243 243 226 |
| 135.4 | 5.06 | 4.09 | 5.06 | 305 274 305 |
| 150.4 | 4.16 | 3.97 | 4.28 | 307 300 311 |
| 165.4 | 4.13 | 3.77 | 3.62 | 336 321 315 |
| 180.4 | 3.92 | 3.85 | 3.76 | 357 354 350 |
| 195.4 | 3.90 | 4.11 | 3.86 | 386 396 384 |
| 210.4 | 4.42 | 4.51 | 4.35 | 442 447 439 |
| 225.4 | 4.99 | 5.65 | 4.48 | 503 536 477 |
| 240.4 | 2.48 | -12.26 | 4.28 | 378 – 497 |
| 255.4 | 6.82 | 4.05 | 3.20 | 667 514 457 |
| 270.4 | 4.24 | 6.40 | 2.20 | 557 684 401 |
| 285.4 | 5.18 | 3.58 | 2.65 | 650 540 464 |
| 300.4 | -1.23 | -0.67 | 3.34 | – – 549 |
| 315.4 | 9.51 | 6.50 | 3.86 | 973 804 620 |
| 330.4 | 1.52 | 1.91 | 4.29 | 407 457 684 |
| 345.4 | 2.63 | 2.56 | 5.37 | 560 553 800 |
| 360.4 | 2.37 | 2.82 | -1.90 | 555 605 – |
| 375.4 | 3.05 | 3.11 | 2.23 | 655 662 561 |
| 390.4 | 3.54 | 3.46 | 2.98 | 734 726 674 |
| 405.4 | 3.67 | 3.70 | 3.08 | 777 780 711 |
| 420.4 | 12.16 | 14.63 | 3.33 | 1466 1608 767 |
| 435.4 | 3.57 | 3.02 | 3.56 | 822 757 821 |
| 450.4 | 7.62 | 5.83 | 4.06 | 1244 1088 908 |
| 465.4 | 2.04 | 1.91 | 4.80 | 664 643 1019 |
| 480.4 | 2.10 | 2.53 | 3.22 | 696 763 862 |
| 495.4 | 2.57 | 2.76 | 3.80 | 795 823 966 |
| 510.4 | 2.79 | 2.90 | 4.28 | 852 869 1056 |
| 525.4 | 2.94 | 3.00 | 5.11 | 901 910 1188 |
| 540.4 | 3.16 | 3.15 | 8.00 | 961 958 1528 |
| 555.4 | 2.63 | 2.89 | -3.54 | 901 943 – |
| 570.4 | 2.16 | 1.57 | -28.77 | 838 714 – |
| 585.4 | 2.99 | 3.01 | 0.45 | 1012 1016 392 |
| 600.4 | 3.06 | 3.09 | 1.51 | 1051 1055 737 |
| 615.4 | 3.11 | 3.14 | 1.95 | 1086 1090 860 |
| 630.4 | 3.15 | 3.18 | 2.20 | 1119 1124 936 |
| 645.4 | 3.19 | 3.22 | 2.37 | 1153 1158 994 |
| 660.4 | 3.23 | 3.26 | 2.49 | 1187 1193 1043 |
| 675.4 | 3.27 | 3.31 | 2.59 | 1222 1229 1086 |
| 690.4 | 3.33 | 3.38 | 2.66 | 1259 1270 1126 |
| 705.4 | 3.41 | 3.50 | 2.73 | 1302 1319 1166 |
| 720.4 | 3.57 | 3.75 | 2.81 | 1362 1394 1207 |
| 735.4 | 4.43 | 5.05 | 3.00 | 1547 1652 1273 |
| 750.4 | 2.29 | 1.75 | 2.64 | 1135 994 1218 |
| 765.4 | 2.92 | 2.71 | 2.78 | 1307 1261 1276 |
| 780.4 | 3.07 | 2.95 | 2.83 | 1367 1339 1313 |
| 795.4 | 3.15 | 3.07 | 2.87 | 1412 1393 1346 |
| 810.4 | 3.22 | 3.17 | 2.90 | 1453 1442 1379 |
| 825.4 | 3.29 | 3.27 | 2.92 | 1496 1493 1412 |
| 840.4 | 3.40 | 3.45 | 2.96 | 1549 1560 1446 |
| 855.4 | 3.71 | 3.95 | 3.03 | 1648 1701 1489 |
| 870.4 | -0.22 | -2.49 | 2.32 | – – 1327 |
| 885.4 | 2.76 | 2.40 | 2.88 | 1472 1371 1503 |
| 900.4 | 2.97 | 2.73 | 2.93 | 1552 1487 1541 |
| 915.4 | 3.05 | 2.85 | 2.95 | 1598 1546 1572 |
| 930.4 | 3.09 | 2.92 | 2.97 | 1636 1590 1603 |
| 945.4 | 3.12 | 2.97 | 2.98 | 1670 1628 1632 |
| 960.4 | 3.14 | 3.00 | 2.99 | 1703 1663 1661 |
| 975.4 | 3.16 | 3.02 | 3.00 | 1734 1695 1690 |
| 990.4 | 3.17 | 3.04 | 3.01 | 1764 1727 1718 |
| 1005.4 | 3.18 | 3.06 | 3.02 | 1794 1757 1747 |
| 1020.4 | 3.19 | 3.07 | 3.02 | 1823 1787 1775 |
| 1035.4 | 3.20 | 3.08 | 3.03 | 1852 1817 1803 |
| 1050.4 | 3.21 | 3.09 | 3.04 | 1881 1846 1831 |
| 1065.4 | 3.21 | 3.10 | 3.04 | 1910 1875 1859 |
| 1080.4 | 3.22 | 3.11 | 3.05 | 1939 1904 1886 |

Where some of the whole tensor's principal values are negative and others positive the crystal is hyperbolic, and guides light on cones. These are the ranges over which the number of negative values stays the same, leaving out those narrower than 3 cm⁻¹:

| From (cm⁻¹) | To (cm⁻¹) | Signs |
| --- | --- | --- |
| 240 | 244 | one principal value negative |
| 263 | 268 | one principal value negative |
| 274 | 278 | one principal value negative |
| 297 | 302 | one principal value negative |
| 318 | 328 | one principal value negative |
| 356 | 364 | one principal value negative |
| 421 | 425 | one principal value negative |
| 454 | 464 | one principal value negative |
| 550 | 559 | one principal value negative |
| 570 | 584 | one principal value negative |
| 742 | 749 | one principal value negative |
| 868 | 875 | one principal value negative |

A flat face binds a surface polariton near where ε rises through −1, and a small sphere resonates where it rises through −2. Taking each axis as if it were isotropic, and leaving out crossings that lie within 1 cm⁻¹ of a mode with strength along that axis:

| Axis | ε = −1 (cm⁻¹) | ε = −2 (cm⁻¹) |
| --- | --- | --- |
| x | 261, 301, 322, 423, 458, 744, 870 | 260, 300, 321, 422, 458, 744, 870 |
| y | 32, 90, 242, 276, 300, 321, 423, 457, 745, 871 | 32, 241, 275, 300, 320, 423, 457, 744, 871 |
| z | 141, 253, 265, 361, 471, 557, 578 | 253, 265, 360, 471, 556, 576 |

With a break of under 0.5 cm⁻¹ taken as none, the widest band in which ε is under −1 is 317.7–322.5 cm⁻¹ along x, 296.8–300.2 cm⁻¹ along y and 569.7–578.3 cm⁻¹ along z. Such a band can end within 1 cm⁻¹ of a mode, and so at a crossing that the table leaves out.

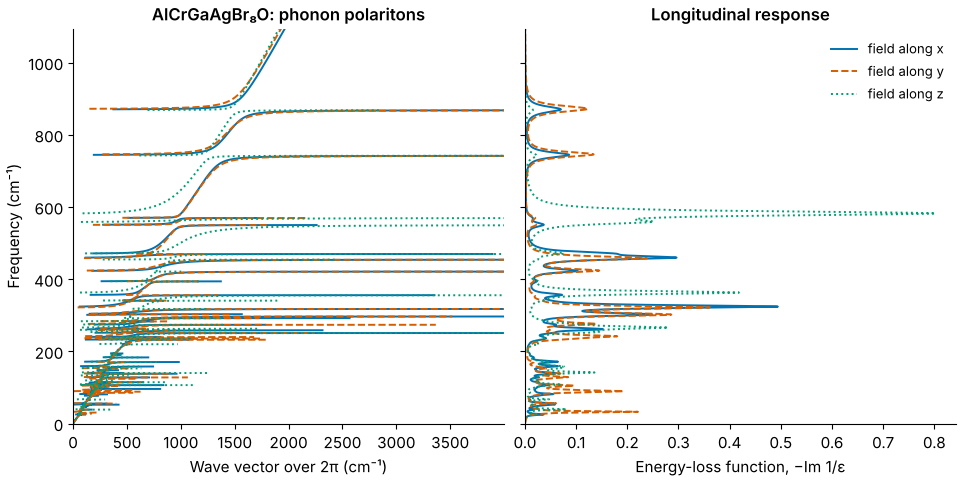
Left: the dispersion of light in ordering F1-7 (P-1), without damping, for a field along each Cartesian axis. No wave travels where a curve is missing. Right: the energy-loss function with the assumed widths, which peaks at the longitudinal frequencies.

The widest ranges over which it is hyperbolic without a break, on a grid with steps of 0.18 cm⁻¹, are 570–584, 318–328 and 454–464 cm⁻¹.

## Ordering F1-3 (P1)

It stands for 33% of the polymorph at 300 K. Its modes are its own, so what follows isn't averaged with other orderings.

The modes are from r²SCAN+rVV10 with a Hubbard U of 3.67 eV on Cr, and the response to a field from HSE06, in our DFT code. The log of the vibrations tells of the spins and the U.

Light and a polar vibration of the same frequency mix into a phonon polariton. Its wave vector is k = 2πν√ε(ν), where ε(ν) is ε∞ plus each mode's S/(ν₀² − ν²). The strengths S follow from the Born charges and the modes, and are printed in the log of the infrared spectrum.

With ε∞ of 3.333, 3.234 and 3.190 along x, y and z, and without damping, these give the following. A dash marks a negative permittivity, at which no wave travels. Only the diagonal is used, which is approximate in a crystal of this low symmetry.

| cm⁻¹ | ε xx | ε yy | ε zz | k/2π along x, y, z's fields (cm⁻¹) |
| --- | --- | --- | --- | --- |
| 15.4 | 4.68 | 5.18 | 4.58 | 33 35 33 |
| 30.4 | 4.43 | 24.73 | 4.73 | 64 151 66 |
| 45.4 | 5.32 | 4.56 | 4.70 | 105 97 98 |
| 60.4 | 3.95 | 3.97 | 4.32 | 120 120 126 |
| 75.4 | 4.87 | 5.04 | 4.13 | 166 169 153 |
| 90.4 | 4.33 | 11.75 | 4.52 | 188 310 192 |
| 105.4 | 3.71 | 7.34 | 5.47 | 203 286 246 |
| 120.4 | 4.10 | 4.17 | 3.77 | 244 246 234 |
| 135.4 | 4.93 | 3.94 | 7.20 | 301 269 363 |
| 150.4 | 3.98 | 3.26 | 3.98 | 300 271 300 |
| 165.4 | 4.15 | 3.74 | 3.61 | 337 320 314 |
| 180.4 | 3.84 | 3.85 | 3.72 | 353 354 348 |
| 195.4 | 3.87 | 4.11 | 4.17 | 384 396 399 |
| 210.4 | 4.37 | 4.47 | 4.13 | 440 445 428 |
| 225.4 | 4.84 | 5.45 | 4.53 | 496 526 480 |
| 240.4 | 5.84 | 26.02 | 14.44 | 581 1226 913 |
| 255.4 | 10.16 | 4.26 | 8.84 | 814 527 759 |
| 270.4 | 3.62 | 5.99 | 2.87 | 514 662 458 |
| 285.4 | 4.87 | 4.01 | 2.31 | 630 571 434 |
| 300.4 | -1.83 | -1.27 | 3.10 | – – 529 |
| 315.4 | 8.23 | 5.77 | 3.79 | 905 757 614 |
| 330.4 | 1.27 | 2.01 | 3.75 | 372 468 640 |
| 345.4 | 2.52 | 2.78 | 4.27 | 548 576 714 |
| 360.4 | 2.97 | 3.16 | 2.58 | 621 640 579 |
| 375.4 | 3.30 | 3.39 | 2.23 | 682 691 561 |
| 390.4 | 4.04 | 4.00 | 3.01 | 785 781 677 |
| 405.4 | 4.56 | 4.74 | 3.23 | 866 882 729 |
| 420.4 | -16.73 | -17.89 | 3.24 | – – 756 |
| 435.4 | 2.41 | 2.05 | 4.89 | 676 624 963 |
| 450.4 | 6.14 | 4.47 | 3.87 | 1116 952 886 |
| 465.4 | 2.41 | 2.36 | 4.30 | 723 715 965 |
| 480.4 | 2.45 | 2.65 | 3.72 | 753 782 927 |
| 495.4 | 2.74 | 2.81 | 4.33 | 821 830 1031 |
| 510.4 | 2.90 | 2.91 | 5.13 | 869 871 1156 |
| 525.4 | 3.07 | 3.01 | 7.48 | 920 912 1437 |
| 540.4 | 2.46 | 2.82 | -11.72 | 848 908 – |
| 555.4 | 2.68 | 2.85 | -4.02 | 909 938 – |
| 570.4 | 3.05 | 3.13 | 3.02 | 995 1010 992 |
| 585.4 | 3.02 | 3.04 | 0.84 | 1018 1020 537 |
| 600.4 | 3.09 | 3.10 | 1.71 | 1055 1057 785 |
| 615.4 | 3.13 | 3.14 | 2.06 | 1088 1090 883 |
| 630.4 | 3.16 | 3.17 | 2.27 | 1121 1123 950 |
| 645.4 | 3.19 | 3.21 | 2.41 | 1153 1156 1003 |
| 660.4 | 3.23 | 3.24 | 2.52 | 1186 1189 1048 |
| 675.4 | 3.26 | 3.28 | 2.60 | 1219 1224 1089 |
| 690.4 | 3.30 | 3.33 | 2.67 | 1254 1261 1127 |
| 705.4 | 3.35 | 3.41 | 2.72 | 1291 1302 1164 |
| 720.4 | 3.45 | 3.55 | 2.78 | 1338 1358 1201 |
| 735.4 | 3.85 | 4.19 | 2.88 | 1442 1505 1247 |
| 750.4 | 2.81 | 2.52 | 2.74 | 1258 1191 1242 |
| 765.4 | 3.19 | 3.12 | 2.82 | 1367 1353 1285 |
| 780.4 | 3.33 | 3.33 | 2.86 | 1423 1425 1319 |
| 795.4 | 3.48 | 3.57 | 2.89 | 1483 1503 1352 |
| 810.4 | 3.88 | 4.21 | 2.92 | 1596 1662 1384 |
| 825.4 | -0.83 | -3.32 | 2.84 | – – 1390 |
| 840.4 | 2.82 | 2.51 | 2.94 | 1412 1331 1441 |
| 855.4 | 3.19 | 3.10 | 2.99 | 1529 1506 1479 |
| 870.4 | 1.23 | -0.07 | 2.59 | 966 – 1402 |
| 885.4 | 2.87 | 2.58 | 2.92 | 1501 1421 1514 |
| 900.4 | 3.00 | 2.78 | 2.96 | 1560 1501 1548 |
| 915.4 | 3.06 | 2.87 | 2.97 | 1601 1550 1578 |
| 930.4 | 3.09 | 2.92 | 2.99 | 1637 1590 1608 |
| 945.4 | 3.12 | 2.96 | 3.00 | 1670 1626 1637 |
| 960.4 | 3.14 | 2.99 | 3.01 | 1702 1660 1665 |
| 975.4 | 3.15 | 3.01 | 3.01 | 1732 1692 1694 |
| 990.4 | 3.17 | 3.03 | 3.02 | 1762 1724 1722 |
| 1005.4 | 3.18 | 3.04 | 3.03 | 1792 1754 1750 |
| 1020.4 | 3.19 | 3.06 | 3.04 | 1822 1784 1778 |
| 1035.4 | 3.20 | 3.07 | 3.04 | 1851 1813 1806 |
| 1050.4 | 3.20 | 3.08 | 3.05 | 1880 1843 1834 |
| 1065.4 | 3.21 | 3.09 | 3.05 | 1908 1872 1862 |
| 1080.4 | 3.21 | 3.09 | 3.06 | 1937 1900 1889 |

Where some of the whole tensor's principal values are negative and others positive the crystal is hyperbolic, and guides light on cones. These are the ranges over which the number of negative values stays the same, leaving out those narrower than 3 cm⁻¹:

| From (cm⁻¹) | To (cm⁻¹) | Signs |
| --- | --- | --- |
| 242 | 246 | one principal value negative |
| 322 | 329 | one principal value negative |
| 364 | 367 | one principal value negative |
| 420 | 426 | one principal value negative |
| 427 | 430 | one principal value negative |
| 452 | 458 | one principal value negative |
| 538 | 542 | one principal value negative |
| 543 | 548 | one principal value negative |
| 553 | 561 | one principal value negative |
| 575 | 581 | one principal value negative |
| 743 | 746 | one principal value negative |
| 824 | 830 | one principal value negative |
| 869 | 872 | one principal value negative |

A flat face binds a surface polariton near where ε rises through −1, and a small sphere resonates where it rises through −2. Taking each axis as if it were isotropic, and leaving out crossings that lie within 1 cm⁻¹ of a mode with strength along that axis:

| Axis | ε = −1 (cm⁻¹) | ε = −2 (cm⁻¹) |
| --- | --- | --- |
| x | 261, 301, 318, 325, 417, 423, 454, 825 | 261, 324, 417, 422, 454, 825 |
| y | 32, 243, 298, 417, 423, 454, 744, 826, 870 | 32, 298, 417, 422, 744, 826, 870 |
| z | 261, 266, 275, 358, 366, 547, 558, 578 | 261, 358, 366, 542, 546, 557, 577 |

With a break of under 0.5 cm⁻¹ taken as none, the widest band in which ε is under −1 is 320.8–324.6 cm⁻¹ along x, 419.9–423.2 cm⁻¹ along y and 553.1–558.2 cm⁻¹ along z. Such a band can end within 1 cm⁻¹ of a mode, and so at a crossing that the table leaves out.

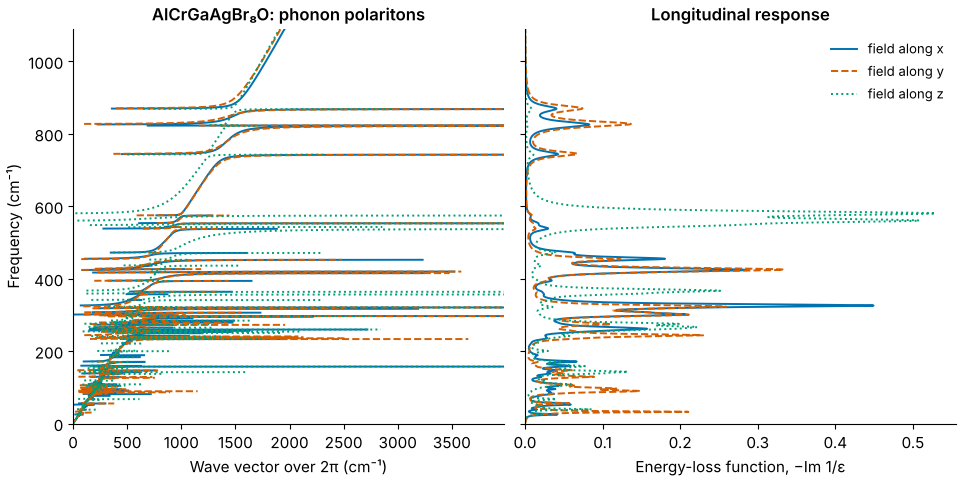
Left: the dispersion of light in ordering F1-3 (P1), without damping, for a field along each Cartesian axis. No wave travels where a curve is missing. Right: the energy-loss function with the assumed widths, which peaks at the longitudinal frequencies.

The widest ranges over which it is hyperbolic without a break, on a grid with steps of 0.18 cm⁻¹, are 553–561, 322–329 and 575–581 cm⁻¹.

## Ordering F1-20 (P1)

It stands for 14% of the polymorph at 300 K. Its modes are its own, so what follows isn't averaged with other orderings.

The modes are from r²SCAN+rVV10 with a Hubbard U of 3.67 eV on Cr, and the response to a field from HSE06, in our DFT code. The log of the vibrations tells of the spins and the U.

Light and a polar vibration of the same frequency mix into a phonon polariton. Its wave vector is k = 2πν√ε(ν), where ε(ν) is ε∞ plus each mode's S/(ν₀² − ν²). The strengths S follow from the Born charges and the modes, and are printed in the log of the infrared spectrum.

With ε∞ of 3.344, 3.246 and 3.180 along x, y and z, and without damping, these give the following. A dash marks a negative permittivity, at which no wave travels. Only the diagonal is used, which is approximate in a crystal of this low symmetry.

| cm⁻¹ | ε xx | ε yy | ε zz | k/2π along x, y, z's fields (cm⁻¹) |
| --- | --- | --- | --- | --- |
| 15.4 | 4.67 | 5.33 | 4.55 | 33 36 33 |
| 30.4 | 4.48 | 15.89 | 4.58 | 64 121 65 |
| 45.4 | 5.11 | 4.35 | 4.85 | 103 95 100 |
| 60.4 | 3.92 | 3.95 | 4.30 | 120 120 125 |
| 75.4 | 10.17 | 5.52 | 4.28 | 240 177 156 |
| 90.4 | 4.44 | 2.62 | 4.41 | 190 146 190 |
| 105.4 | 4.07 | -38.20 | -16.23 | 213 – – |
| 120.4 | 4.06 | 3.98 | 3.52 | 243 240 226 |
| 135.4 | 4.94 | 4.12 | 5.91 | 301 275 329 |
| 150.4 | 4.06 | 3.57 | 3.82 | 303 284 294 |
| 165.4 | 4.11 | 3.78 | 3.58 | 335 321 313 |
| 180.4 | 3.86 | 3.86 | 3.65 | 355 354 345 |
| 195.4 | 3.95 | 4.17 | 3.84 | 388 399 383 |
| 210.4 | 4.41 | 4.42 | 4.20 | 442 442 431 |
| 225.4 | 5.02 | 5.42 | 4.45 | 505 525 475 |
| 240.4 | -0.01 | -6.37 | 4.87 | – – 531 |
| 255.4 | 3.22 | -3.00 | -3.35 | 458 – – |
| 270.4 | 4.36 | 5.16 | 2.52 | 565 614 429 |
| 285.4 | 4.96 | 3.72 | -1.03 | 636 551 – |
| 300.4 | -12.55 | -8.79 | 2.76 | – – 499 |
| 315.4 | 4.52 | 3.14 | 3.44 | 671 559 585 |
| 330.4 | 2.00 | 2.21 | 4.11 | 468 491 669 |
| 345.4 | 3.85 | 3.24 | 10.05 | 678 622 1095 |
| 360.4 | 3.11 | 2.83 | 6.60 | 635 607 926 |
| 375.4 | 3.17 | 3.06 | 2.46 | 668 656 589 |
| 390.4 | 3.59 | 3.32 | 3.05 | 739 712 682 |
| 405.4 | 3.86 | 3.56 | 3.22 | 797 764 727 |
| 420.4 | 6.63 | 5.81 | 3.53 | 1083 1013 790 |
| 435.4 | 3.27 | 3.01 | 3.54 | 787 756 819 |
| 450.4 | 9.53 | 6.74 | 4.05 | 1390 1169 907 |
| 465.4 | 1.37 | 1.98 | 4.13 | 545 656 946 |
| 480.4 | 2.16 | 2.61 | 3.63 | 707 777 915 |
| 495.4 | 2.60 | 2.84 | 4.21 | 798 834 1017 |
| 510.4 | 2.82 | 2.98 | 4.90 | 858 881 1130 |
| 525.4 | 3.04 | 3.14 | 6.66 | 916 931 1356 |
| 540.4 | -13.53 | -11.41 | -286.28 | – – – |
| 555.4 | 2.74 | 2.76 | -0.81 | 920 923 – |
| 570.4 | 2.96 | 3.03 | 2.94 | 981 994 978 |
| 585.4 | 2.98 | 3.02 | 0.81 | 1010 1017 526 |
| 600.4 | 3.05 | 3.08 | 1.74 | 1048 1054 791 |
| 615.4 | 3.09 | 3.13 | 2.09 | 1083 1088 890 |
| 630.4 | 3.13 | 3.16 | 2.30 | 1116 1121 957 |
| 645.4 | 3.17 | 3.20 | 2.45 | 1149 1154 1009 |
| 660.4 | 3.20 | 3.23 | 2.55 | 1182 1187 1055 |
| 675.4 | 3.24 | 3.27 | 2.63 | 1216 1222 1096 |
| 690.4 | 3.28 | 3.32 | 2.70 | 1250 1259 1135 |
| 705.4 | 3.33 | 3.40 | 2.76 | 1288 1300 1173 |
| 720.4 | 3.43 | 3.53 | 2.82 | 1334 1354 1211 |
| 735.4 | 3.82 | 4.12 | 2.93 | 1437 1494 1260 |
| 750.4 | 2.78 | 2.52 | 2.78 | 1251 1192 1252 |
| 765.4 | 3.18 | 3.13 | 2.89 | 1365 1354 1302 |
| 780.4 | 3.32 | 3.35 | 2.96 | 1423 1428 1344 |
| 795.4 | 3.52 | 3.65 | 3.08 | 1492 1519 1395 |
| 810.4 | 4.68 | 5.47 | 3.75 | 1753 1895 1569 |
| 825.4 | 2.60 | 2.18 | 2.55 | 1330 1219 1318 |
| 840.4 | 3.05 | 2.88 | 2.80 | 1467 1427 1406 |
| 855.4 | 3.31 | 3.30 | 2.90 | 1557 1555 1457 |
| 870.4 | 1.65 | 0.64 | 2.61 | 1120 698 1405 |
| 885.4 | 2.91 | 2.65 | 2.87 | 1510 1441 1500 |
| 900.4 | 3.03 | 2.83 | 2.91 | 1567 1515 1536 |
| 915.4 | 3.08 | 2.91 | 2.93 | 1607 1563 1567 |
| 930.4 | 3.11 | 2.96 | 2.95 | 1642 1601 1598 |
| 945.4 | 3.14 | 3.00 | 2.96 | 1674 1636 1628 |
| 960.4 | 3.15 | 3.02 | 2.98 | 1706 1669 1657 |
| 975.4 | 3.17 | 3.04 | 2.99 | 1736 1701 1686 |
| 990.4 | 3.18 | 3.06 | 3.00 | 1766 1732 1714 |
| 1005.4 | 3.19 | 3.07 | 3.01 | 1796 1762 1743 |
| 1020.4 | 3.20 | 3.08 | 3.01 | 1825 1792 1771 |
| 1035.4 | 3.21 | 3.09 | 3.02 | 1854 1821 1799 |
| 1050.4 | 3.21 | 3.10 | 3.03 | 1883 1850 1827 |
| 1065.4 | 3.22 | 3.11 | 3.03 | 1912 1879 1855 |
| 1080.4 | 3.23 | 3.12 | 3.04 | 1941 1907 1883 |

Where some of the whole tensor's principal values are negative and others positive the crystal is hyperbolic, and guides light on cones. These are the ranges over which the number of negative values stays the same, leaving out those narrower than 3 cm⁻¹:

| From (cm⁻¹) | To (cm⁻¹) | Signs |
| --- | --- | --- |
| 240 | 245 | one principal value negative |
| 299 | 304 | one principal value negative |
| 305 | 308 | one principal value negative |
| 318 | 324 | one principal value negative |
| 348 | 351 | one principal value negative |
| 425 | 428 | one principal value negative |
| 455 | 465 | one principal value negative |
| 544 | 559 | one principal value negative |
| 576 | 582 | one principal value negative |
| 818 | 822 | one principal value negative |
| 868 | 872 | one principal value negative |

A flat face binds a surface polariton near where ε rises through −1, and a small sphere resonates where it rises through −2. Taking each axis as if it were isotropic, and leaving out crossings that lie within 1 cm⁻¹ of a mode with strength along that axis:

| Axis | ε = −1 (cm⁻¹) | ε = −2 (cm⁻¹) |
| --- | --- | --- |
| x | 303, 307, 320, 816 | 303, 306, 320, 458, 816 |
| y | 32, 275, 303, 306, 319, 457, 744, 817, 869 | 32, 302, 456, 744, 817, 869 |
| z | 262, 268, 350, 364, 542, 579 | 262, 284, 350, 364, 542, 553, 578 |

With a break of under 0.5 cm⁻¹ taken as none, the widest band in which ε is under −1 is 298.9–302.9 cm⁻¹ along x, 298.9–302.7 cm⁻¹ along y and 543.6–554.9 cm⁻¹ along z. Such a band can end within 1 cm⁻¹ of a mode, and so at a crossing that the table leaves out.

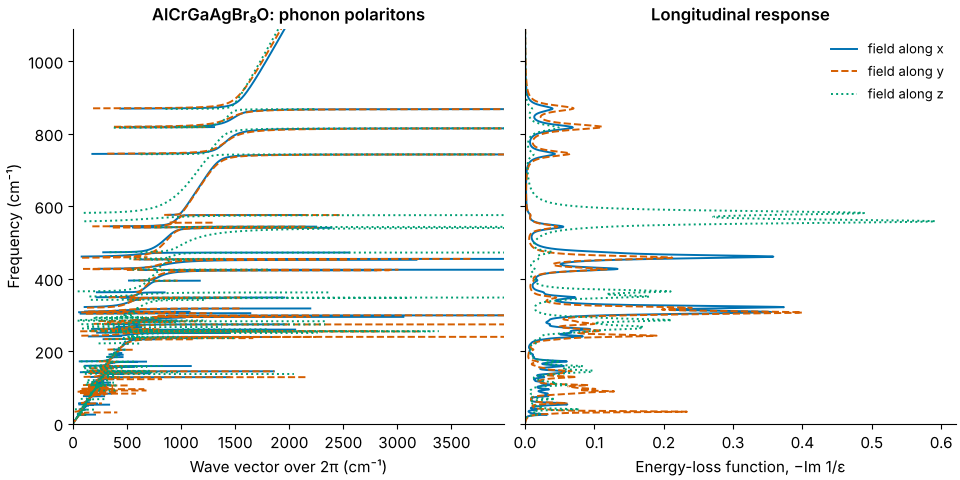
Left: the dispersion of light in ordering F1-20 (P1), without damping, for a field along each Cartesian axis. No wave travels where a curve is missing. Right: the energy-loss function with the assumed widths, which peaks at the longitudinal frequencies.

The widest ranges over which it is hyperbolic without a break, on a grid with steps of 0.18 cm⁻¹, are 544–559, 455–465 and 318–324 cm⁻¹.
